# The electronic structure of NaCuAgAuO2, state by state (part 2 of 2)

The nominal charges in NaCuAgAuO2 are Na +1, Cu +1, Ag +1, Au +1 and O -2. A search with a learned interatomic potential found its low states, of which a few were chosen to stand for the rest. The states were relaxed in DFT (VASP 6.6.1, r²SCAN+rVV10, PAW, a cutoff of 600 eV, no spin-orbit coupling and no U), keeping their symmetry. They were picked by the potential's energies, as the lowest states of the close polymorphs and of some unlike ones, with samples of the orderings, so some low states are left out. The relaxations used a coarser k-mesh than the final energies and bands. Spins started parallel, so other magnetic orders weren't tried here. A structure is given by its space group, its conventional cell in Å and degrees, and one atom of each site, with its Wyckoff position and fractional coordinates. Wave vectors and meshes refer to the primitive cell that was calculated, which isn't always the one printed. An atom's neighbours are those within 1.2 times the distance of its nearest, with each distance scaled by the two atoms' covalent radii, and any within the sum of those radii.

F1-19, an ordering of polymorph F1, has 48 atoms in the cell that was calculated.
Its relaxation, from the learned potential's structure, with the volume in Å³/atom, the pressure in GPa, the largest force in eV/Å and the energy in meV/atom above the last step's:
13.214 +0.23 0.321 +1.94
13.034 +1.26 0.326 +2.11
13.171 +0.31 0.153 +0.34
13.187 +0.11 0.175 +0.20
13.217 0.00 0.133 +0.19
13.201 +0.02 0.043 +0.03
13.197 +0.12 0.019 0.00
Relaxed:
P1; a 5.625, b 6.597, c 18.847, α 89.3, β 90.0, γ 64.9
Na 0.041 0.660 0.693
Na 0.695 0.848 0.296
Na 0.928 0.383 0.565
Na 0.307 0.123 0.426
Na 0.541 0.659 0.693
Na 0.807 0.123 0.424
Na 0.194 0.849 0.296
Na 0.428 0.383 0.565
Cu 0.676 0.886 0.562
Cu 0.941 0.355 0.278
Cu 0.294 0.153 0.712
Cu 0.059 0.620 0.427
Cu 0.176 0.886 0.562
Cu 0.794 0.153 0.712
Cu 0.559 0.620 0.428
Cu 0.442 0.355 0.279
Ag 0.680 0.879 0.835
Ag 0.059 0.621 0.155
Ag 0.925 0.391 0.830
Ag 0.933 0.373 0.050
Ag 0.808 0.117 0.161
Ag 0.177 0.883 0.835
Ag 0.557 0.627 0.155
Ag 0.424 0.392 0.830
Au 0.309 0.115 0.158
Au 0.682 0.877 0.051
Au 0.302 0.135 0.938
Au 0.055 0.629 0.940
Au 0.180 0.877 0.051
Au 0.802 0.136 0.939
Au 0.434 0.373 0.051
Au 0.556 0.628 0.940
O 0.649 0.942 0.719
O 0.327 0.085 0.552
O 0.709 0.819 0.416
O 0.299 0.142 0.283
O 0.938 0.366 0.708
O 0.026 0.686 0.573
O 0.908 0.421 0.438
O 0.087 0.566 0.271
O 0.149 0.942 0.719
O 0.827 0.085 0.551
O 0.210 0.819 0.416
O 0.796 0.143 0.285
O 0.437 0.366 0.708
O 0.526 0.686 0.573
O 0.408 0.421 0.438
O 0.585 0.566 0.271
Na has 5 or 6 O at 2.25–2.70 Å; Cu has 4 O at 1.85–1.90 Å; Ag has 0 or 1 O at 2.20–2.35 Å; Au has 0 or 1 O at 2.35 Å.
By those neighbours, the Na polyhedra share edges with one another and form chains; the Cu polyhedra share edges with one another and form chains; no two Ag share an anion; no two Au share an anion. All the bonds between cations and anions together form isolated groups and sheets.

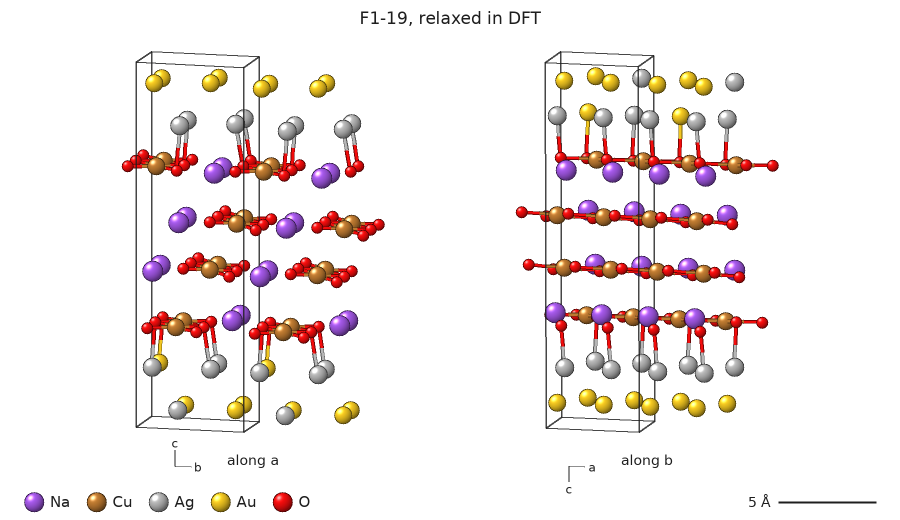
F1-19, relaxed in DFT, seen along a (left) and along b (right), with its conventional cell outlined. The bonds of Na are left out.

Volume 13.20 Å³/atom. Energy +3.5 meV/atom above DFT's lowest, where the learned potential had +4.2 above its own lowest of these.
On the final k-mesh, 7×6×2, the largest force is 0.047 eV/Å.
It is a metal, with 0.239 states per eV and atom at the Fermi level (0.161 up and 0.078 down), whose weight in the atoms' spheres is 37% Cu d, 36% O p, 8% Au d, 6% Ag d and 4% Au p.
The net moment's size is 2.81 μB for the 48 atoms, with O 0.00 to 0.12 and Cu 0.01 to 0.44 in the atoms' spheres.
The relaxation and the bands in r²SCAN+rVV10 took 35785 s on 16 CPU cores (AMD EPYC), not counting earlier runs of it.
The density of states per eV and atom, smeared by 0.1 eV, against the energy in eV from the Fermi level. An orbital's share counts only what lies in the atoms' spheres. Energies with no states are left out. Columns: total, O p, Cu d, Ag d, Au d, up, down.
-8.0: 0.03 0.00 0.00 0.00 0.00 0.01 0.01
-7.8: 0.04 0.00 0.00 0.00 0.00 0.02 0.02
-7.6: 0.03 0.00 0.00 0.00 0.00 0.01 0.01
-7.4: 0.06 0.00 0.00 0.00 0.01 0.03 0.03
-7.2: 0.08 0.00 0.00 0.01 0.02 0.04 0.04
-7.0: 0.18 0.01 0.01 0.02 0.04 0.10 0.09
-6.8: 0.41 0.08 0.05 0.04 0.07 0.22 0.19
-6.6: 0.71 0.14 0.09 0.07 0.15 0.37 0.34
-6.4: 0.93 0.14 0.11 0.12 0.26 0.50 0.43
-6.2: 1.30 0.27 0.31 0.14 0.26 0.71 0.59
-6.0: 1.13 0.20 0.23 0.18 0.24 0.62 0.51
-5.8: 1.24 0.17 0.12 0.30 0.30 0.62 0.61
-5.6: 1.18 0.20 0.11 0.32 0.24 0.59 0.59
-5.4: 1.19 0.22 0.13 0.32 0.21 0.59 0.60
-5.2: 1.34 0.25 0.19 0.32 0.27 0.64 0.71
-5.0: 1.52 0.27 0.23 0.35 0.34 0.72 0.80
-4.8: 1.52 0.27 0.22 0.37 0.32 0.74 0.78
-4.6: 1.34 0.19 0.17 0.41 0.30 0.68 0.66
-4.4: 1.49 0.19 0.17 0.49 0.36 0.75 0.74
-4.2: 1.36 0.20 0.21 0.42 0.28 0.67 0.69
-4.0: 1.20 0.13 0.19 0.43 0.25 0.60 0.60
-3.8: 1.14 0.10 0.20 0.41 0.25 0.58 0.57
-3.6: 1.25 0.13 0.31 0.35 0.29 0.62 0.63
-3.4: 1.29 0.11 0.34 0.36 0.33 0.67 0.62
-3.2: 1.27 0.09 0.37 0.32 0.35 0.70 0.57
-3.0: 1.44 0.15 0.47 0.29 0.36 0.75 0.69
-2.8: 1.71 0.23 0.58 0.28 0.41 0.86 0.85
-2.6: 1.71 0.30 0.54 0.22 0.43 0.80 0.90
-2.4: 1.23 0.27 0.33 0.14 0.33 0.63 0.60
-2.2: 1.04 0.29 0.32 0.09 0.18 0.52 0.52
-2.0: 0.94 0.31 0.31 0.06 0.10 0.46 0.49
-1.8: 0.66 0.21 0.22 0.05 0.05 0.26 0.40
-1.6: 0.58 0.19 0.17 0.07 0.04 0.30 0.29
-1.4: 0.64 0.22 0.20 0.05 0.04 0.30 0.34
-1.2: 0.60 0.21 0.20 0.04 0.03 0.28 0.32
-1.0: 0.38 0.13 0.11 0.03 0.03 0.16 0.21
-0.8: 0.15 0.04 0.03 0.02 0.02 0.05 0.10
-0.6: 0.10 0.02 0.02 0.01 0.01 0.06 0.04
-0.4: 0.17 0.04 0.04 0.01 0.02 0.13 0.04
-0.2: 0.22 0.06 0.06 0.01 0.02 0.16 0.05
0.0: 0.23 0.07 0.07 0.01 0.02 0.16 0.07
0.2: 0.32 0.10 0.11 0.01 0.02 0.18 0.14
0.4: 0.38 0.14 0.13 0.01 0.02 0.21 0.17
0.6: 0.21 0.06 0.06 0.01 0.02 0.10 0.11
0.8: 0.19 0.04 0.04 0.01 0.02 0.09 0.10
1.0: 0.29 0.08 0.09 0.01 0.02 0.10 0.18
1.2: 0.25 0.06 0.09 0.01 0.01 0.05 0.20
1.4: 0.19 0.03 0.04 0.01 0.02 0.06 0.13
1.6: 0.17 0.03 0.04 0.01 0.01 0.05 0.12
1.8: 0.10 0.01 0.01 0.01 0.01 0.04 0.06
2.0: 0.09 0.01 0.00 0.01 0.01 0.04 0.04
2.2: 0.10 0.01 0.00 0.01 0.01 0.05 0.05
2.4: 0.08 0.01 0.00 0.01 0.01 0.04 0.04
2.6: 0.11 0.01 0.00 0.01 0.01 0.05 0.06
2.8: 0.08 0.01 0.00 0.01 0.01 0.04 0.04
3.0: 0.09 0.01 0.00 0.01 0.01 0.04 0.05
3.2: 0.10 0.01 0.00 0.01 0.01 0.05 0.05
3.4: 0.13 0.01 0.00 0.01 0.01 0.06 0.06
3.6: 0.12 0.01 0.00 0.01 0.01 0.06 0.06
3.8: 0.12 0.01 0.00 0.01 0.01 0.06 0.06
4.0: 0.12 0.01 0.00 0.01 0.01 0.06 0.06
4.2: 0.12 0.01 0.00 0.01 0.01 0.06 0.06
4.4: 0.13 0.01 0.00 0.01 0.01 0.07 0.07
4.6: 0.15 0.01 0.00 0.01 0.01 0.08 0.08
4.8: 0.17 0.01 0.00 0.01 0.01 0.08 0.09
5.0: 0.17 0.01 0.00 0.01 0.01 0.08 0.08
5.2: 0.17 0.01 0.00 0.01 0.01 0.09 0.08
5.4: 0.19 0.01 0.00 0.01 0.01 0.09 0.10
5.6: 0.17 0.01 0.00 0.01 0.01 0.09 0.08
5.8: 0.23 0.02 0.01 0.01 0.01 0.12 0.11
6.0: 0.22 0.02 0.01 0.01 0.01 0.11 0.11
6.2: 0.19 0.02 0.01 0.01 0.01 0.10 0.10
6.4: 0.22 0.02 0.00 0.01 0.01 0.11 0.11
6.6: 0.22 0.02 0.00 0.01 0.01 0.11 0.11
6.8: 0.18 0.02 0.00 0.01 0.01 0.09 0.09
7.0: 0.22 0.02 0.00 0.01 0.01 0.11 0.11
7.2: 0.27 0.03 0.00 0.01 0.01 0.13 0.14
7.4: 0.30 0.03 0.01 0.01 0.01 0.15 0.15
7.6: 0.31 0.03 0.00 0.01 0.01 0.15 0.15
7.8: 0.30 0.03 0.01 0.01 0.01 0.15 0.15
8.0: 0.35 0.04 0.01 0.01 0.01 0.18 0.17
8.2: 0.32 0.04 0.01 0.01 0.01 0.16 0.16
8.4: 0.30 0.03 0.01 0.01 0.01 0.15 0.15
8.6: 0.26 0.02 0.01 0.01 0.01 0.13 0.14
8.8: 0.22 0.02 0.01 0.01 0.01 0.11 0.11
9.0: 0.24 0.02 0.01 0.01 0.01 0.12 0.12
9.2: 0.30 0.03 0.01 0.01 0.01 0.15 0.15
9.4: 0.34 0.03 0.01 0.01 0.01 0.17 0.17
9.6: 0.36 0.04 0.01 0.01 0.01 0.18 0.18

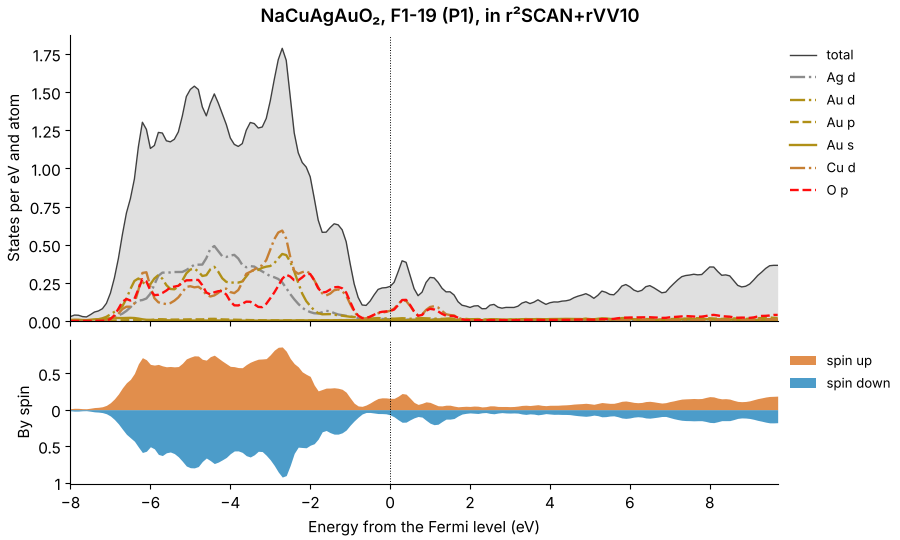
Density of states of F1-19, smeared by 0.1 eV. It is a metal. No bands along a path were calculated for this cell of 48 atoms.

F1-277, an ordering of polymorph F1, has 48 atoms in the cell that was calculated.
Its relaxation, from the learned potential's structure, with the volume in Å³/atom, the pressure in GPa, the largest force in eV/Å and the energy in meV/atom above the last step's:
13.197 +0.14 0.351 +1.45
13.005 +1.29 0.355 +1.84
13.161 +0.16 0.112 +0.26
13.186 +0.01 0.047 +0.03
13.181 -0.04 0.016 0.00
Relaxed:
P1; a 5.623, b 6.608, c 18.792, α 89.6, β 90.0, γ 65.0
Na 0.700 0.342 0.306
Na 0.543 0.153 0.704
Na 0.312 0.619 0.435
Na 0.430 0.881 0.575
Na 0.200 0.342 0.306
Na 0.930 0.881 0.575
Na 0.043 0.154 0.704
Na 0.812 0.619 0.435
Cu 0.563 0.115 0.438
Cu 0.295 0.649 0.719
Cu 0.447 0.848 0.288
Cu 0.679 0.384 0.572
Cu 0.063 0.115 0.438
Cu 0.947 0.848 0.288
Cu 0.179 0.384 0.572
Cu 0.795 0.650 0.720
Ag 0.434 0.874 0.839
Ag 0.560 0.117 0.164
Ag 0.315 0.609 0.169
Ag 0.935 0.871 0.839
Ag 0.058 0.121 0.164
Ag 0.815 0.610 0.169
Ag 0.808 0.622 0.949
Ag 0.185 0.369 0.059
Au 0.563 0.114 0.950
Au 0.438 0.862 0.060
Au 0.687 0.361 0.845
Au 0.307 0.624 0.949
Au 0.684 0.371 0.061
Au 0.062 0.115 0.950
Au 0.939 0.861 0.060
Au 0.187 0.361 0.845
O 0.592 0.059 0.280
O 0.412 0.916 0.448
O 0.528 0.185 0.584
O 0.439 0.860 0.714
O 0.303 0.635 0.293
O 0.714 0.315 0.427
O 0.330 0.583 0.562
O 0.650 0.438 0.729
O 0.092 0.058 0.280
O 0.912 0.916 0.448
O 0.028 0.185 0.584
O 0.941 0.860 0.714
O 0.802 0.636 0.293
O 0.214 0.315 0.427
O 0.830 0.583 0.562
O 0.151 0.438 0.729
Na has 5 or 6 O at 2.25–2.67 Å; Cu has 4 O at 1.85–1.90 Å; Ag has 0 or 1 O at 2.21–2.35 Å; Au has 0 or 1 O at 2.22 Å.
By those neighbours, the Na polyhedra share edges with one another and form chains; the Cu polyhedra share edges with one another and form chains; no two Ag share an anion; no two Au share an anion. All the bonds between cations and anions together form isolated groups and sheets.

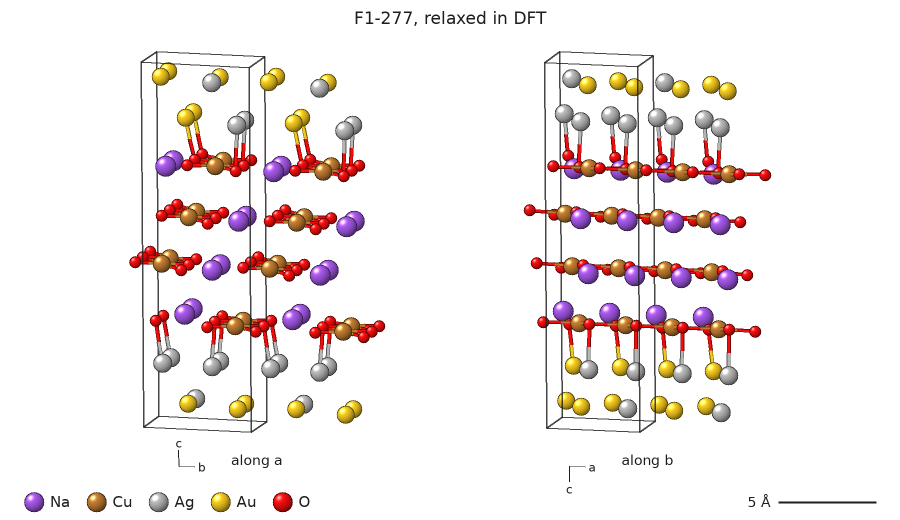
F1-277, relaxed in DFT, seen along a (left) and along b (right), with its conventional cell outlined. The bonds of Na are left out.

Volume 13.18 Å³/atom. Energy +7.0 meV/atom above DFT's lowest, where the learned potential had +9.0 above its own lowest of these.
On the final k-mesh, 7×6×2, the largest force is 0.059 eV/Å.
It is a metal, with 0.237 states per eV and atom at the Fermi level (0.156 up and 0.081 down), whose weight in the atoms' spheres is 37% Cu d, 36% O p, 9% Au d, 5% Ag d and 4% Au p.
The net moment's size is 2.81 μB for the 48 atoms, with Cu 0.01 to 0.45 and O 0.00 to 0.12 in the atoms' spheres.
The relaxation and the bands in r²SCAN+rVV10 took 36993 s on 16 CPU cores (AMD EPYC), not counting earlier runs of it.
The density of states per eV and atom, smeared by 0.1 eV, against the energy in eV from the Fermi level. An orbital's share counts only what lies in the atoms' spheres. Energies with no states are left out. Columns: total, Ag d, Cu d, O p, Au d, up, down.
-8.0: 0.03 0.00 0.00 0.00 0.00 0.01 0.01
-7.8: 0.04 0.00 0.00 0.00 0.00 0.02 0.02
-7.6: 0.03 0.00 0.00 0.00 0.00 0.02 0.02
-7.4: 0.06 0.00 0.00 0.00 0.01 0.03 0.03
-7.2: 0.08 0.00 0.00 0.00 0.01 0.04 0.04
-7.0: 0.20 0.02 0.01 0.02 0.04 0.11 0.09
-6.8: 0.45 0.04 0.05 0.09 0.09 0.24 0.21
-6.6: 0.75 0.07 0.10 0.15 0.16 0.39 0.36
-6.4: 0.92 0.12 0.12 0.15 0.25 0.49 0.43
-6.2: 1.30 0.16 0.31 0.27 0.25 0.71 0.59
-6.0: 1.19 0.21 0.22 0.20 0.25 0.65 0.54
-5.8: 1.23 0.30 0.12 0.18 0.29 0.62 0.61
-5.6: 1.16 0.30 0.11 0.19 0.25 0.58 0.58
-5.4: 1.18 0.31 0.13 0.22 0.22 0.58 0.59
-5.2: 1.39 0.35 0.19 0.25 0.27 0.66 0.73
-5.0: 1.52 0.38 0.23 0.26 0.32 0.72 0.81
-4.8: 1.51 0.38 0.23 0.27 0.31 0.74 0.77
-4.6: 1.38 0.44 0.17 0.19 0.30 0.70 0.68
-4.4: 1.43 0.48 0.17 0.18 0.33 0.71 0.72
-4.2: 1.32 0.42 0.21 0.19 0.27 0.66 0.67
-4.0: 1.21 0.43 0.19 0.13 0.26 0.61 0.60
-3.8: 1.14 0.39 0.20 0.10 0.27 0.57 0.57
-3.6: 1.29 0.37 0.31 0.13 0.30 0.64 0.65
-3.4: 1.30 0.35 0.34 0.11 0.34 0.69 0.62
-3.2: 1.27 0.33 0.37 0.09 0.35 0.69 0.59
-3.0: 1.47 0.31 0.47 0.15 0.38 0.77 0.70
-2.8: 1.69 0.27 0.58 0.23 0.40 0.85 0.84
-2.6: 1.63 0.18 0.54 0.31 0.38 0.77 0.86
-2.4: 1.20 0.12 0.34 0.27 0.30 0.62 0.59
-2.2: 1.02 0.07 0.32 0.27 0.19 0.50 0.52
-2.0: 0.92 0.05 0.30 0.30 0.10 0.45 0.47
-1.8: 0.68 0.04 0.23 0.22 0.06 0.28 0.40
-1.6: 0.58 0.06 0.17 0.19 0.05 0.29 0.29
-1.4: 0.62 0.04 0.20 0.21 0.05 0.28 0.34
-1.2: 0.57 0.03 0.19 0.21 0.04 0.27 0.30
-1.0: 0.36 0.02 0.10 0.12 0.04 0.16 0.20
-0.8: 0.18 0.01 0.03 0.04 0.04 0.07 0.11
-0.6: 0.12 0.01 0.02 0.02 0.02 0.07 0.05
-0.4: 0.17 0.01 0.04 0.04 0.02 0.13 0.04
-0.2: 0.22 0.01 0.05 0.06 0.02 0.16 0.06
0.0: 0.22 0.01 0.06 0.06 0.02 0.15 0.07
0.2: 0.33 0.01 0.11 0.11 0.02 0.19 0.14
0.4: 0.39 0.01 0.13 0.14 0.02 0.22 0.17
0.6: 0.22 0.01 0.06 0.06 0.02 0.10 0.11
0.8: 0.19 0.01 0.04 0.04 0.02 0.09 0.10
1.0: 0.28 0.01 0.09 0.08 0.02 0.10 0.18
1.2: 0.25 0.01 0.09 0.06 0.01 0.05 0.20
1.4: 0.18 0.01 0.04 0.03 0.02 0.06 0.12
1.6: 0.18 0.01 0.04 0.03 0.02 0.05 0.12
1.8: 0.10 0.01 0.01 0.01 0.01 0.04 0.06
2.0: 0.09 0.01 0.00 0.01 0.01 0.05 0.04
2.2: 0.09 0.01 0.00 0.01 0.01 0.05 0.05
2.4: 0.08 0.01 0.00 0.01 0.01 0.04 0.04
2.6: 0.11 0.01 0.00 0.01 0.01 0.05 0.05
2.8: 0.07 0.00 0.00 0.01 0.01 0.04 0.04
3.0: 0.11 0.01 0.00 0.01 0.01 0.05 0.05
3.2: 0.10 0.01 0.00 0.01 0.01 0.05 0.05
3.4: 0.14 0.01 0.00 0.01 0.01 0.07 0.07
3.6: 0.13 0.01 0.00 0.01 0.01 0.06 0.06
3.8: 0.12 0.01 0.00 0.01 0.01 0.06 0.06
4.0: 0.12 0.01 0.00 0.01 0.01 0.06 0.06
4.2: 0.14 0.01 0.00 0.01 0.01 0.07 0.07
4.4: 0.13 0.01 0.00 0.01 0.01 0.07 0.06
4.6: 0.15 0.01 0.00 0.01 0.01 0.07 0.07
4.8: 0.17 0.01 0.00 0.01 0.01 0.08 0.08
5.0: 0.16 0.01 0.00 0.01 0.01 0.08 0.08
5.2: 0.15 0.01 0.00 0.01 0.01 0.08 0.07
5.4: 0.19 0.01 0.00 0.01 0.01 0.09 0.10
5.6: 0.19 0.01 0.00 0.01 0.01 0.10 0.09
5.8: 0.21 0.01 0.00 0.02 0.01 0.11 0.11
6.0: 0.20 0.01 0.01 0.02 0.01 0.10 0.10
6.2: 0.22 0.01 0.01 0.02 0.01 0.11 0.11
6.4: 0.21 0.01 0.00 0.02 0.01 0.10 0.10
6.6: 0.22 0.01 0.00 0.02 0.01 0.11 0.11
6.8: 0.20 0.01 0.00 0.02 0.01 0.10 0.10
7.0: 0.22 0.01 0.00 0.02 0.01 0.11 0.11
7.2: 0.26 0.01 0.00 0.03 0.01 0.13 0.13
7.4: 0.29 0.01 0.00 0.03 0.01 0.15 0.15
7.6: 0.32 0.01 0.00 0.03 0.01 0.16 0.16
7.8: 0.29 0.01 0.00 0.03 0.01 0.15 0.15
8.0: 0.35 0.01 0.01 0.04 0.01 0.18 0.17
8.2: 0.33 0.01 0.01 0.04 0.01 0.16 0.17
8.4: 0.32 0.01 0.01 0.03 0.01 0.16 0.16
8.6: 0.26 0.01 0.01 0.02 0.01 0.12 0.13
8.8: 0.24 0.01 0.01 0.02 0.01 0.12 0.12
9.0: 0.24 0.01 0.01 0.02 0.01 0.12 0.12
9.2: 0.30 0.01 0.01 0.03 0.01 0.15 0.14
9.4: 0.33 0.01 0.01 0.03 0.01 0.17 0.17
9.6: 0.37 0.01 0.01 0.04 0.01 0.19 0.18

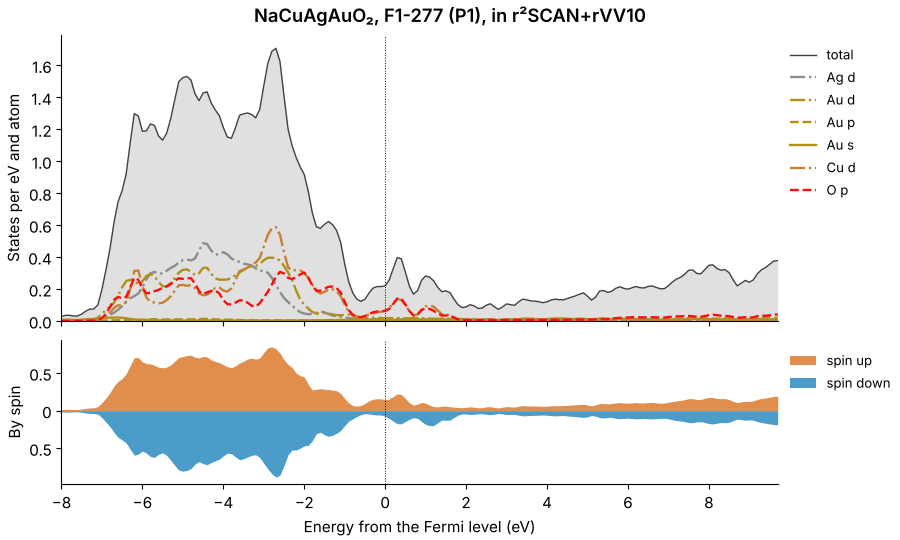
Density of states of F1-277, smeared by 0.1 eV. It is a metal. No bands along a path were calculated for this cell of 48 atoms.

F1-659, an ordering of polymorph F1, has 48 atoms in the cell that was calculated.
Its relaxation, from the learned potential's structure, with the volume in Å³/atom, the pressure in GPa, the largest force in eV/Å and the energy in meV/atom above the last step's:
13.290 +0.50 0.462 +6.51
13.142 +1.20 0.473 +6.00
13.126 +0.89 0.277 +2.78
13.118 +0.68 0.086 +0.59
13.157 +0.01 0.236 +0.39
13.182 -0.03 0.078 +0.06
13.146 +0.14 0.075 +0.01
13.140 +0.19 0.030 0.00
Relaxed:
P1; a 5.624, b 6.609, c 18.742, α 89.4, β 90.0, γ 64.9
Na 0.334 0.093 0.297
Na 0.680 0.900 0.695
Na 0.066 0.627 0.566
Na 0.947 0.367 0.425
Na 0.832 0.094 0.296
Na 0.180 0.899 0.695
Na 0.566 0.627 0.566
Na 0.447 0.367 0.425
Cu 0.932 0.395 0.710
Cu 0.314 0.130 0.563
Cu 0.080 0.599 0.280
Cu 0.699 0.864 0.429
Cu 0.433 0.395 0.710
Cu 0.814 0.131 0.563
Cu 0.199 0.864 0.428
Cu 0.580 0.599 0.280
Ag 0.691 0.876 0.155
Ag 0.952 0.357 0.161
Ag 0.196 0.867 0.155
Ag 0.826 0.120 0.835
Ag 0.819 0.122 0.049
Ag 0.196 0.869 0.941
Ag 0.564 0.628 0.829
Ag 0.572 0.615 0.050
Au 0.331 0.112 0.836
Au 0.319 0.119 0.050
Au 0.695 0.869 0.941
Au 0.059 0.636 0.831
Au 0.068 0.618 0.051
Au 0.942 0.375 0.940
Au 0.450 0.363 0.158
Au 0.443 0.377 0.939
O 0.287 0.183 0.721
O 0.664 0.931 0.574
O 0.349 0.063 0.418
O 0.726 0.809 0.271
O 0.077 0.606 0.706
O 0.965 0.329 0.553
O 0.048 0.665 0.439
O 0.936 0.388 0.286
O 0.788 0.184 0.717
O 0.163 0.931 0.574
O 0.849 0.063 0.417
O 0.224 0.810 0.271
O 0.578 0.606 0.703
O 0.465 0.329 0.553
O 0.548 0.665 0.439
O 0.434 0.389 0.287
Na has 5 or 6 O at 2.25–2.62 Å; Cu has 4 O at 1.85–1.90 Å; Ag has 0 or 1 O at 2.20–2.36 Å; Au has 0 or 1 O at 2.20–2.43 Å.
By those neighbours, the Na polyhedra share edges with one another and form chains; the Cu polyhedra share edges with one another and form chains; no two Ag share an anion; no two Au share an anion. All the bonds between cations and anions together form isolated groups and sheets.

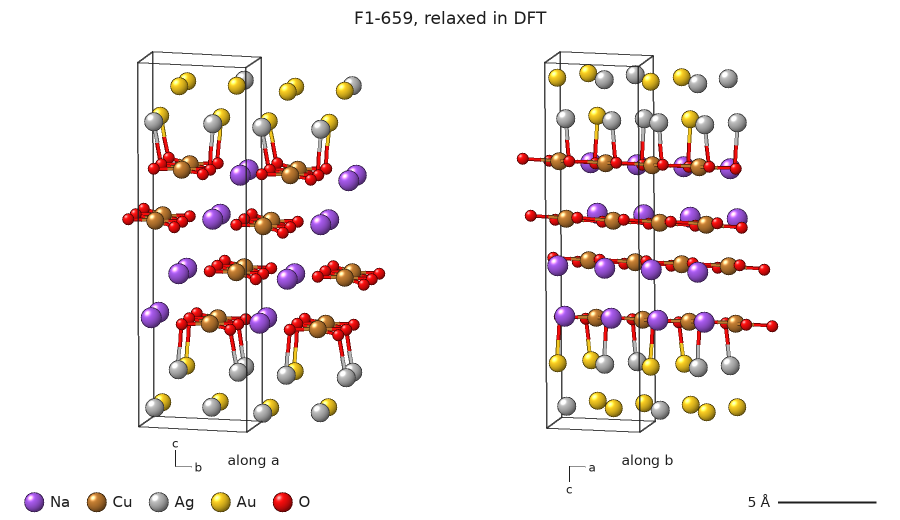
F1-659, relaxed in DFT, seen along a (left) and along b (right), with its conventional cell outlined. The bonds of Na are left out.

Volume 13.14 Å³/atom. Energy +9.5 meV/atom above DFT's lowest, where the learned potential had +13.2 above its own lowest of these.
On the final k-mesh, 7×6×2, the largest force is 0.034 eV/Å.
It is a metal, with 0.244 states per eV and atom at the Fermi level (0.161 up and 0.082 down), whose weight in the atoms' spheres is 36% Cu d, 36% O p, 9% Au d, 6% Ag d and 4% Au p.
The net moment's size is 2.73 μB for the 48 atoms, with Cu 0.01 to 0.43 and O 0.00 to 0.13 in the atoms' spheres.
The relaxation and the bands in r²SCAN+rVV10 took 35482 s on 16 CPU cores (AMD EPYC), not counting earlier runs of it.
The density of states per eV and atom, smeared by 0.1 eV, against the energy in eV from the Fermi level. An orbital's share counts only what lies in the atoms' spheres. Energies with no states are left out. Columns: total, Ag d, Au d, Cu d, O p, up, down.
-8.0: 0.02 0.00 0.00 0.00 0.00 0.01 0.01
-7.8: 0.04 0.00 0.00 0.00 0.00 0.02 0.02
-7.6: 0.03 0.00 0.00 0.00 0.00 0.02 0.02
-7.4: 0.04 0.00 0.00 0.00 0.00 0.02 0.02
-7.2: 0.08 0.01 0.01 0.00 0.00 0.04 0.04
-7.0: 0.15 0.02 0.03 0.01 0.01 0.08 0.07
-6.8: 0.43 0.04 0.06 0.05 0.09 0.23 0.20
-6.6: 0.74 0.09 0.13 0.10 0.15 0.38 0.36
-6.4: 0.96 0.16 0.23 0.12 0.15 0.51 0.45
-6.2: 1.41 0.19 0.27 0.32 0.27 0.76 0.65
-6.0: 1.13 0.20 0.22 0.22 0.20 0.62 0.51
-5.8: 1.19 0.29 0.28 0.12 0.17 0.60 0.58
-5.6: 1.14 0.29 0.24 0.11 0.19 0.57 0.57
-5.4: 1.18 0.30 0.23 0.13 0.22 0.58 0.59
-5.2: 1.40 0.34 0.27 0.19 0.26 0.66 0.74
-5.0: 1.54 0.40 0.31 0.23 0.27 0.73 0.81
-4.8: 1.49 0.38 0.30 0.22 0.27 0.73 0.76
-4.6: 1.35 0.41 0.30 0.17 0.18 0.69 0.66
-4.4: 1.41 0.47 0.33 0.17 0.18 0.71 0.71
-4.2: 1.30 0.39 0.27 0.21 0.20 0.64 0.66
-4.0: 1.20 0.39 0.28 0.19 0.14 0.60 0.60
-3.8: 1.17 0.39 0.30 0.20 0.10 0.59 0.58
-3.6: 1.30 0.37 0.32 0.31 0.13 0.65 0.66
-3.4: 1.29 0.35 0.33 0.33 0.11 0.67 0.62
-3.2: 1.25 0.32 0.35 0.35 0.09 0.67 0.58
-3.0: 1.42 0.28 0.36 0.46 0.15 0.77 0.65
-2.8: 1.74 0.27 0.44 0.59 0.23 0.87 0.87
-2.6: 1.73 0.21 0.44 0.55 0.30 0.81 0.91
-2.4: 1.24 0.14 0.31 0.34 0.27 0.63 0.61
-2.2: 1.03 0.08 0.18 0.32 0.28 0.51 0.51
-2.0: 0.90 0.05 0.09 0.30 0.30 0.43 0.47
-1.8: 0.65 0.04 0.06 0.22 0.21 0.26 0.39
-1.6: 0.56 0.05 0.06 0.16 0.18 0.28 0.27
-1.4: 0.65 0.05 0.06 0.19 0.22 0.31 0.34
-1.2: 0.60 0.03 0.04 0.19 0.22 0.28 0.32
-1.0: 0.41 0.03 0.03 0.12 0.14 0.19 0.22
-0.8: 0.17 0.02 0.02 0.03 0.04 0.06 0.11
-0.6: 0.12 0.01 0.02 0.02 0.02 0.07 0.05
-0.4: 0.16 0.01 0.02 0.04 0.04 0.12 0.04
-0.2: 0.21 0.01 0.02 0.05 0.06 0.16 0.06
0.0: 0.23 0.01 0.02 0.07 0.07 0.16 0.07
0.2: 0.34 0.01 0.02 0.11 0.11 0.19 0.15
0.4: 0.38 0.01 0.01 0.13 0.14 0.21 0.16
0.6: 0.24 0.01 0.02 0.07 0.07 0.12 0.12
0.8: 0.18 0.01 0.02 0.04 0.04 0.08 0.10
1.0: 0.29 0.01 0.01 0.10 0.08 0.09 0.19
1.2: 0.26 0.01 0.01 0.09 0.07 0.07 0.20
1.4: 0.18 0.01 0.01 0.04 0.03 0.06 0.13
1.6: 0.18 0.01 0.01 0.03 0.03 0.05 0.12
1.8: 0.10 0.01 0.01 0.01 0.01 0.04 0.06
2.0: 0.08 0.01 0.01 0.00 0.01 0.04 0.04
2.2: 0.10 0.01 0.01 0.00 0.01 0.05 0.05
2.4: 0.08 0.01 0.01 0.00 0.00 0.04 0.04
2.6: 0.10 0.01 0.01 0.00 0.01 0.05 0.05
2.8: 0.10 0.01 0.01 0.00 0.01 0.05 0.05
3.0: 0.10 0.01 0.01 0.00 0.01 0.05 0.05
3.2: 0.11 0.01 0.01 0.00 0.01 0.06 0.06
3.4: 0.10 0.01 0.01 0.00 0.00 0.05 0.05
3.6: 0.12 0.01 0.01 0.00 0.01 0.06 0.06
3.8: 0.13 0.01 0.01 0.00 0.01 0.07 0.07
4.0: 0.11 0.01 0.01 0.00 0.01 0.06 0.05
4.2: 0.15 0.01 0.01 0.00 0.01 0.07 0.08
4.4: 0.11 0.01 0.01 0.00 0.01 0.05 0.05
4.6: 0.12 0.01 0.01 0.00 0.01 0.06 0.06
4.8: 0.18 0.01 0.01 0.00 0.01 0.09 0.09
5.0: 0.14 0.01 0.01 0.00 0.01 0.07 0.07
5.2: 0.16 0.01 0.01 0.00 0.01 0.08 0.08
5.4: 0.16 0.01 0.01 0.00 0.01 0.08 0.08
5.6: 0.17 0.01 0.01 0.00 0.01 0.09 0.09
5.8: 0.20 0.01 0.01 0.00 0.02 0.10 0.10
6.0: 0.19 0.01 0.01 0.00 0.02 0.09 0.09
6.2: 0.23 0.01 0.01 0.01 0.02 0.11 0.11
6.4: 0.20 0.01 0.01 0.00 0.02 0.10 0.10
6.6: 0.23 0.01 0.01 0.00 0.02 0.12 0.11
6.8: 0.22 0.01 0.01 0.00 0.02 0.11 0.11
7.0: 0.22 0.01 0.01 0.00 0.02 0.11 0.11
7.2: 0.24 0.01 0.01 0.00 0.03 0.12 0.12
7.4: 0.30 0.01 0.01 0.00 0.03 0.15 0.15
7.6: 0.31 0.01 0.01 0.00 0.03 0.15 0.16
7.8: 0.29 0.01 0.01 0.00 0.03 0.15 0.15
8.0: 0.33 0.01 0.01 0.01 0.03 0.17 0.16
8.2: 0.34 0.01 0.01 0.01 0.04 0.17 0.17
8.4: 0.32 0.01 0.01 0.01 0.03 0.16 0.16
8.6: 0.30 0.01 0.01 0.01 0.03 0.15 0.15
8.8: 0.22 0.01 0.01 0.01 0.02 0.11 0.11
9.0: 0.26 0.01 0.01 0.01 0.02 0.13 0.13
9.2: 0.27 0.01 0.01 0.01 0.03 0.14 0.13
9.4: 0.33 0.01 0.01 0.01 0.03 0.17 0.16
9.6: 0.37 0.01 0.01 0.01 0.04 0.19 0.18

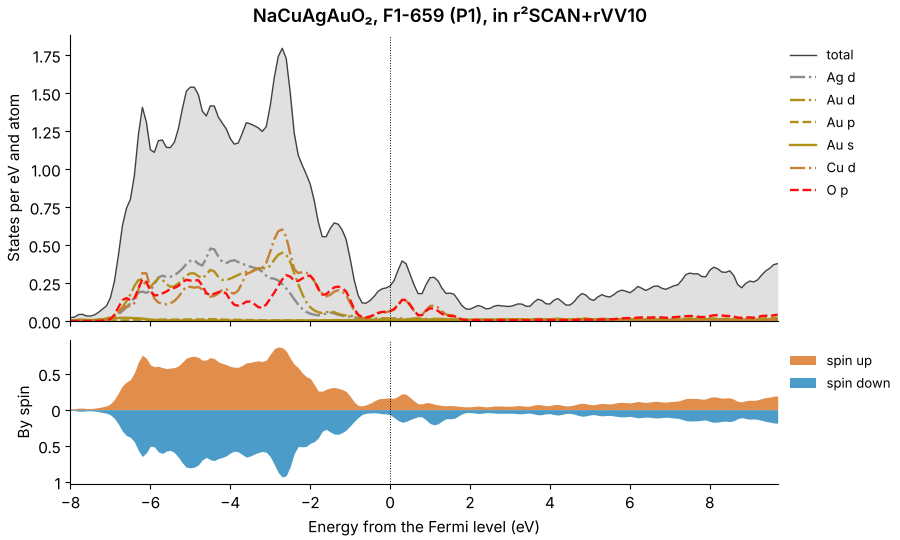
Density of states of F1-659, smeared by 0.1 eV. It is a metal. No bands along a path were calculated for this cell of 48 atoms.

F1-SQS, a special quasirandom structure of polymorph F1, has 48 atoms in the cell that was calculated.
Its relaxation, from the learned potential's structure, with the volume in Å³/atom, the pressure in GPa, the largest force in eV/Å and the energy in meV/atom above the last step's:
14.708 +0.18 0.544 +2.45
14.496 +1.03 0.523 +2.66
14.690 +0.07 0.213 +0.40
14.695 -0.12 0.141 +0.34
14.683 -0.01 0.082 +0.05
14.690 +0.05 0.060 +0.06
14.695 -0.07 0.021 0.00
The relaxation didn't finish. Its last structure:
P1; a 6.007, b 6.422, c 19.753, α 86.8, β 86.5, γ 68.1
Na 0.461 0.237 0.191
Na 0.510 0.102 0.425
Na 0.564 0.158 0.906
Na 0.890 0.456 0.794
Na 0.407 0.817 0.556
Na 0.013 0.094 0.431
Na 0.053 0.181 0.941
Na 0.822 0.601 0.182
Cu 0.594 0.430 0.308
Cu 0.468 0.878 0.272
Cu 0.343 0.661 0.990
Cu 0.915 0.835 0.561
Cu 0.336 0.475 0.809
Cu 0.767 0.602 0.431
Cu 0.726 0.704 0.688
Cu 0.748 0.648 0.985
Ag 0.527 0.734 0.875
Ag 0.436 0.988 0.050
Ag 0.316 0.671 0.128
Ag 0.654 0.325 0.577
Ag 0.656 0.329 0.052
Ag 0.016 0.112 0.144
Ag 0.129 0.393 0.304
Ag 0.956 0.890 0.277
Au 0.222 0.710 0.695
Au 0.660 0.153 0.748
Au 0.268 0.596 0.433
Au 0.034 0.744 0.899
Au 0.179 0.996 0.790
Au 0.925 0.888 0.043
Au 0.144 0.325 0.576
Au 0.122 0.419 0.055
O 0.527 0.150 0.301
O 0.435 0.803 0.444
O 0.476 0.122 0.550
O 0.701 0.831 0.775
O 0.466 0.597 0.227
O 0.615 0.398 0.404
O 0.297 0.539 0.599
O 0.561 0.507 0.731
O 0.169 0.082 0.241
O 0.927 0.792 0.465
O 0.999 0.111 0.545
O 0.902 0.886 0.655
O 0.761 0.670 0.303
O 0.096 0.391 0.419
O 0.804 0.575 0.597
O 0.214 0.263 0.849
Na has 1 to 5 O at 2.14–2.55 Å; Cu has 0 to 4 O at 1.89–2.13 Å; Ag has 0 to 4 O at 2.08–2.52 Å; Au has 0 to 4 O at 1.97–3.15 Å (uncounted ones from 2.56); Cu–Ag contacts of 2.55–2.59 Å; Cu–Cu contacts of 2.40 Å; Cu–Au contacts of 2.53 Å.
By those neighbours, the Na polyhedra share corners and edges with one another and form isolated groups and chains; the Cu polyhedra share corners and edges with one another and form isolated groups and chains; the Ag polyhedra share corners with one another and form isolated groups and sheets; the Au polyhedra share corners with one another and form isolated groups. All the bonds between cations and anions together form isolated groups and sheets.

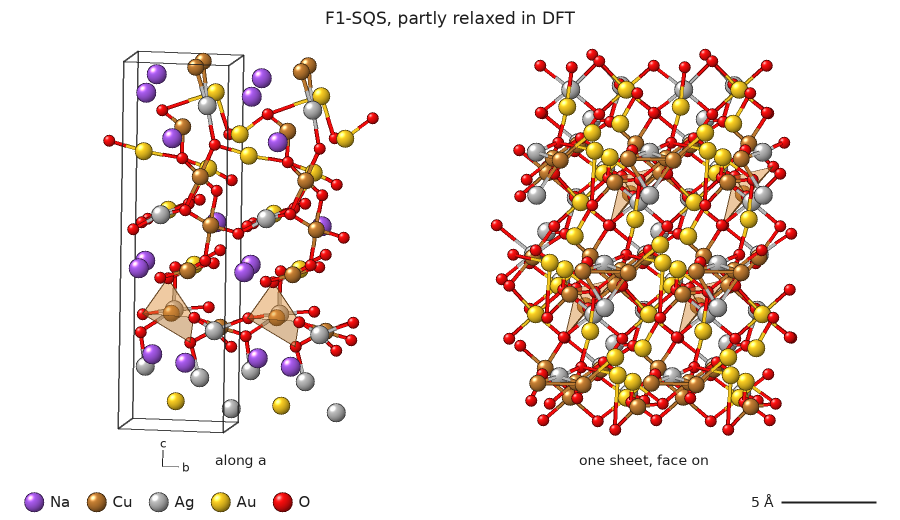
F1-SQS, partly relaxed in DFT, seen along a (left) and as one sheet, face on (right), with its conventional cell outlined. Polyhedra are drawn round Cu where four to nine neighbours enclose it, and the bonds of Na are left out.

Volume 14.69 Å³/atom. Energy +329.9 meV/atom above DFT's lowest, where the learned potential had +340.9 above its own lowest of these.
On the final k-mesh, 6×6×2, the largest force is 0.208 eV/Å.
It is a metal, with 0.244 states per eV and atom at the Fermi level (0.124 up and 0.120 down), whose weight in the atoms' spheres is 38% Cu d, 34% O p, 10% Ag d and 7% Au d.
The net moment's size is 2.25 μB for the 48 atoms, with O -0.15 to 0.14, Cu -0.02 to 0.60 and Ag -0.30 to 0.01 in the atoms' spheres.
The relaxation and the bands in r²SCAN+rVV10 took 13681 s on 16 CPU cores (AMD EPYC), not counting earlier runs of it.
The density of states per eV and atom, smeared by 0.1 eV, against the energy in eV from the Fermi level. An orbital's share counts only what lies in the atoms' spheres. Energies with no states are left out. Columns: total, O p, Cu d, Ag d, Au d, up, down.
-8.0: 0.02 0.01 0.00 0.00 0.00 0.01 0.01
-7.8: 0.19 0.06 0.01 0.01 0.04 0.10 0.09
-7.6: 0.31 0.10 0.01 0.01 0.08 0.15 0.16
-7.4: 0.34 0.10 0.01 0.01 0.09 0.18 0.16
-7.2: 0.39 0.11 0.02 0.01 0.11 0.20 0.18
-7.0: 0.34 0.11 0.02 0.01 0.10 0.17 0.16
-6.8: 0.33 0.11 0.02 0.02 0.08 0.15 0.18
-6.6: 0.55 0.15 0.03 0.07 0.12 0.29 0.27
-6.4: 0.60 0.14 0.03 0.10 0.13 0.28 0.31
-6.2: 0.66 0.15 0.04 0.12 0.15 0.35 0.31
-6.0: 0.84 0.18 0.06 0.17 0.19 0.45 0.39
-5.8: 1.05 0.19 0.07 0.25 0.25 0.53 0.51
-5.6: 1.13 0.19 0.08 0.32 0.25 0.58 0.55
-5.4: 1.12 0.18 0.08 0.35 0.22 0.58 0.53
-5.2: 1.11 0.18 0.08 0.34 0.23 0.55 0.56
-5.0: 1.21 0.20 0.09 0.35 0.26 0.59 0.63
-4.8: 1.30 0.20 0.11 0.38 0.31 0.64 0.66
-4.6: 1.31 0.19 0.11 0.39 0.33 0.66 0.66
-4.4: 1.27 0.16 0.12 0.41 0.31 0.63 0.63
-4.2: 1.30 0.15 0.13 0.43 0.33 0.65 0.65
-4.0: 1.38 0.16 0.14 0.45 0.37 0.69 0.69
-3.8: 1.36 0.14 0.15 0.45 0.38 0.68 0.68
-3.6: 1.32 0.14 0.18 0.40 0.38 0.67 0.65
-3.4: 1.27 0.15 0.22 0.37 0.33 0.64 0.63
-3.2: 1.21 0.15 0.30 0.30 0.28 0.64 0.58
-3.0: 1.29 0.14 0.45 0.25 0.26 0.67 0.62
-2.8: 1.33 0.15 0.57 0.18 0.24 0.68 0.65
-2.6: 1.32 0.16 0.61 0.15 0.22 0.67 0.65
-2.4: 1.28 0.16 0.64 0.13 0.16 0.65 0.62
-2.2: 1.40 0.19 0.74 0.12 0.16 0.71 0.69
-2.0: 1.31 0.21 0.67 0.10 0.15 0.64 0.67
-1.8: 1.10 0.22 0.51 0.08 0.13 0.52 0.58
-1.6: 0.91 0.24 0.35 0.07 0.10 0.41 0.50
-1.4: 0.78 0.24 0.25 0.06 0.08 0.39 0.39
-1.2: 0.59 0.19 0.19 0.04 0.06 0.29 0.30
-1.0: 0.44 0.13 0.13 0.03 0.05 0.21 0.22
-0.8: 0.37 0.11 0.09 0.03 0.05 0.18 0.19
-0.6: 0.36 0.10 0.08 0.04 0.04 0.19 0.17
-0.4: 0.29 0.09 0.06 0.04 0.03 0.15 0.15
-0.2: 0.20 0.05 0.05 0.02 0.01 0.10 0.10
0.0: 0.27 0.08 0.09 0.02 0.01 0.14 0.13
0.2: 0.21 0.06 0.06 0.02 0.01 0.10 0.11
0.4: 0.16 0.04 0.03 0.02 0.01 0.09 0.08
0.6: 0.22 0.05 0.05 0.02 0.02 0.08 0.13
0.8: 0.21 0.04 0.04 0.02 0.02 0.08 0.13
1.0: 0.19 0.04 0.03 0.01 0.02 0.08 0.11
1.2: 0.21 0.04 0.03 0.01 0.03 0.09 0.12
1.4: 0.24 0.05 0.04 0.01 0.04 0.11 0.14
1.6: 0.25 0.06 0.02 0.01 0.05 0.12 0.13
1.8: 0.26 0.06 0.02 0.01 0.05 0.12 0.14
2.0: 0.20 0.03 0.01 0.01 0.03 0.09 0.11
2.2: 0.15 0.02 0.01 0.01 0.01 0.07 0.08
2.4: 0.15 0.02 0.01 0.01 0.01 0.07 0.07
2.6: 0.19 0.02 0.01 0.01 0.01 0.09 0.10
2.8: 0.19 0.02 0.01 0.01 0.01 0.09 0.10
3.0: 0.18 0.02 0.01 0.01 0.01 0.09 0.09
3.2: 0.17 0.02 0.01 0.01 0.01 0.09 0.09
3.4: 0.18 0.02 0.01 0.01 0.01 0.09 0.09
3.6: 0.20 0.02 0.01 0.01 0.01 0.10 0.10
3.8: 0.19 0.02 0.01 0.01 0.01 0.09 0.09
4.0: 0.21 0.02 0.01 0.01 0.01 0.10 0.10
4.2: 0.21 0.02 0.01 0.01 0.01 0.10 0.10
4.4: 0.20 0.02 0.01 0.01 0.01 0.10 0.10
4.6: 0.21 0.02 0.01 0.01 0.01 0.11 0.11
4.8: 0.21 0.02 0.01 0.01 0.01 0.11 0.11
5.0: 0.26 0.03 0.01 0.01 0.01 0.13 0.13
5.2: 0.26 0.03 0.01 0.01 0.01 0.13 0.13
5.4: 0.24 0.02 0.01 0.01 0.01 0.12 0.12
5.6: 0.26 0.03 0.01 0.01 0.01 0.13 0.13
5.8: 0.26 0.03 0.01 0.01 0.01 0.13 0.13
6.0: 0.24 0.03 0.01 0.01 0.01 0.12 0.12
6.2: 0.23 0.02 0.01 0.01 0.01 0.11 0.12
6.4: 0.27 0.03 0.01 0.01 0.01 0.14 0.13
6.6: 0.28 0.03 0.01 0.01 0.01 0.14 0.14
6.8: 0.26 0.02 0.01 0.01 0.01 0.13 0.13
7.0: 0.25 0.02 0.01 0.01 0.01 0.13 0.12
7.2: 0.30 0.03 0.01 0.01 0.01 0.15 0.15
7.4: 0.29 0.03 0.01 0.01 0.01 0.14 0.15
7.6: 0.26 0.02 0.01 0.01 0.01 0.13 0.13
7.8: 0.32 0.03 0.01 0.01 0.01 0.16 0.16
8.0: 0.33 0.03 0.01 0.01 0.01 0.17 0.16
8.2: 0.37 0.04 0.01 0.01 0.01 0.18 0.18
8.4: 0.37 0.03 0.01 0.01 0.01 0.19 0.19
8.6: 0.36 0.03 0.01 0.01 0.01 0.18 0.18
8.8: 0.36 0.03 0.01 0.01 0.01 0.18 0.18

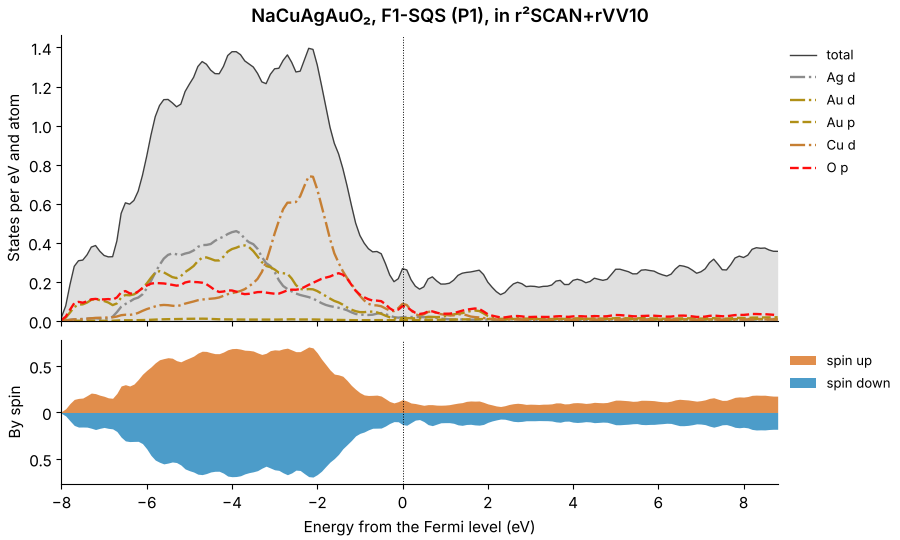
Density of states of F1-SQS, smeared by 0.1 eV. It is a metal. No bands along a path were calculated for this cell of 48 atoms.
